# Phonon polaritons: TiBe2Se3O10, polymorph S1

The nominal charges in TiBe2Se3O10 are Ti +4, Be +2, Se +4 and O -2.

The modes are from r²SCAN+rVV10, and the response to a field from r²SCAN, in our DFT code.

Light and a polar vibration of the same frequency mix into a phonon polariton. Its wave vector is k = 2πν√ε(ν), where ε(ν) is ε∞ plus each mode's S/(ν₀² − ν²). The strengths S follow from the Born charges and the modes, and are printed in the log of the infrared spectrum.

With ε∞ of 3.417, 3.245 and 3.344 along x, y and z, and without damping, these give the following. A dash marks a negative permittivity, at which no wave travels. Only the diagonal is used, which is approximate in a crystal of this low symmetry.

| cm⁻¹ | ε xx | ε yy | ε zz | k/2π along x, y, z's fields (cm⁻¹) |
| --- | --- | --- | --- | --- |
| 15.4 | 8.36 | 6.08 | 6.66 | 45 38 40 |
| 30.4 | 8.41 | 6.09 | 6.69 | 88 75 79 |
| 45.4 | 8.52 | 6.13 | 6.75 | 132 112 118 |
| 60.4 | 8.71 | 6.19 | 6.86 | 178 150 158 |
| 75.4 | 9.23 | 6.35 | 7.15 | 229 190 202 |
| 90.4 | 7.14 | 5.59 | 6.09 | 241 214 223 |
| 105.4 | 8.92 | 6.14 | 7.28 | 315 261 284 |
| 120.4 | 10.24 | 6.32 | 7.03 | 385 303 319 |
| 135.4 | -4.16 | 6.78 | 9.20 | – 352 411 |
| 150.4 | 7.35 | 6.99 | 11.42 | 408 398 508 |
| 165.4 | 8.40 | 6.39 | 5.81 | 479 418 399 |
| 180.4 | 9.03 | 6.00 | 3.62 | 542 442 343 |
| 195.4 | 12.15 | 7.12 | 6.58 | 681 521 501 |
| 210.4 | 3.10 | 6.91 | 7.43 | 370 553 573 |
| 225.4 | 8.34 | 6.94 | 6.94 | 651 594 594 |
| 240.4 | 10.22 | 7.31 | 7.81 | 769 650 672 |
| 255.4 | 35.41 | 14.08 | 9.53 | 1520 958 788 |
| 270.4 | 7.79 | 6.72 | -2.36 | 755 701 – |
| 285.4 | 14.80 | 10.18 | 5.61 | 1098 911 676 |
| 300.4 | 2.20 | 2.42 | 6.93 | 445 467 791 |
| 315.4 | -103.99 | -38.95 | 2.62 | – – 510 |
| 330.4 | -15.48 | 9.40 | -5.17 | – 1013 – |
| 345.4 | -14.28 | -8.28 | 3.05 | – – 603 |
| 360.4 | -0.08 | 2.68 | 3.00 | – 590 624 |
| 375.4 | 2.04 | 4.72 | 5.77 | 537 816 902 |
| 390.4 | 4.73 | 6.14 | 7.06 | 849 967 1037 |
| 405.4 | 6.14 | 7.17 | 7.80 | 1004 1086 1132 |
| 420.4 | 10.37 | 11.05 | 10.08 | 1354 1398 1335 |
| 435.4 | 6.84 | 10.26 | 2.90 | 1139 1395 742 |
| 450.4 | 37.54 | 116.45 | 83.10 | 2759 4860 4106 |
| 465.4 | 6.64 | 0.57 | -5.32 | 1199 352 – |
| 480.4 | 6.24 | 0.78 | 0.38 | 1200 424 297 |
| 495.4 | 8.52 | 3.12 | 3.22 | 1446 875 889 |
| 510.4 | 12.41 | 5.05 | 5.34 | 1798 1147 1179 |
| 525.4 | 34.82 | 8.79 | 10.15 | 3101 1557 1674 |
| 540.4 | -4.47 | -16.28 | -55.93 | – – – |
| 555.4 | 4.71 | 5.66 | 2.34 | 1205 1321 850 |
| 570.4 | 8.82 | 8.30 | 4.46 | 1694 1643 1205 |
| 585.4 | 15.03 | 16.36 | 6.69 | 2270 2368 1515 |
| 600.4 | 49.82 | 10.29 | 5.03 | 4238 1926 1347 |
| 615.4 | -12.68 | -2.45 | 5.92 | – – 1497 |
| 630.4 | 2.39 | 2.87 | 7.65 | 975 1069 1743 |
| 645.4 | 23.07 | 6.94 | 10.94 | 3100 1700 2135 |
| 660.4 | -15.16 | 5.94 | 20.28 | – 1610 2974 |
| 675.4 | -3.83 | 8.60 | -0.32 | – 1981 – |
| 690.4 | 1.81 | 27.64 | 9.97 | 930 3630 2180 |
| 705.4 | -2.21 | -18.23 | 4.81 | – – 1547 |
| 720.4 | 1.87 | -2.56 | 11.84 | 986 – 2479 |
| 735.4 | 4.40 | -6.34 | 17.64 | 1542 – 3088 |
| 750.4 | 1.42 | -1.25 | 3.39 | 895 – 1382 |
| 765.4 | -5.36 | 0.54 | -70.67 | – 562 – |
| 780.4 | -11.45 | -5.86 | -69.93 | – – – |
| 795.4 | -214.10 | 2.66 | -31.79 | – 1297 – |
| 810.4 | 2.82 | 8.87 | -2.47 | 1360 2413 – |
| 825.4 | -2.16 | 5.30 | -2.10 | – 1900 – |
| 840.4 | 10.46 | 44.18 | -0.74 | 2718 5586 – |
| 855.4 | -2.28 | -4.99 | 0.20 | – – 386 |
| 870.4 | -0.57 | -1.16 | 1.10 | – – 912 |
| 885.4 | 0.39 | 0.25 | 2.35 | 551 443 1357 |
| 900.4 | 1.10 | 1.16 | -2.88 | 946 971 – |
| 915.4 | 3.21 | 2.32 | 4.50 | 1640 1393 1941 |
| 930.4 | -6.01 | 1.89 | -9.45 | – 1281 – |
| 945.4 | 4.60 | 25.20 | 7.61 | 2029 4746 2608 |
| 960.4 | -0.48 | -1.88 | -1.31 | – – – |
| 975.4 | 0.29 | -0.09 | -0.14 | 526 – – |
| 990.4 | 0.68 | 0.56 | 0.40 | 814 740 624 |
| 1005.4 | 0.94 | 0.93 | 0.74 | 974 967 867 |
| 1020.4 | 1.14 | 1.18 | 1.00 | 1088 1107 1019 |
| 1035.4 | 1.30 | 1.36 | 1.20 | 1180 1209 1132 |
| 1050.4 | 1.44 | 1.51 | 1.36 | 1259 1293 1224 |
| 1065.4 | 1.55 | 1.64 | 1.49 | 1328 1364 1302 |
| 1080.4 | 1.66 | 1.74 | 1.61 | 1390 1426 1371 |
| 1095.4 | 1.75 | 1.83 | 1.71 | 1448 1484 1434 |
| 1110.4 | 1.83 | 1.91 | 1.80 | 1502 1536 1491 |
| 1125.4 | 1.91 | 1.99 | 1.88 | 1553 1586 1545 |
| 1140.4 | 1.97 | 2.05 | 1.96 | 1602 1632 1596 |
| 1155.4 | 2.04 | 2.11 | 2.02 | 1649 1677 1644 |
| 1170.4 | 2.09 | 2.16 | 2.08 | 1693 1720 1690 |
| 1185.4 | 2.15 | 2.21 | 2.14 | 1737 1761 1734 |
| 1200.4 | 2.20 | 2.25 | 2.19 | 1779 1801 1777 |
| 1215.4 | 2.24 | 2.29 | 2.24 | 1820 1840 1818 |
| 1230.4 | 2.29 | 2.33 | 2.28 | 1860 1878 1859 |
| 1245.4 | 2.33 | 2.36 | 2.32 | 1899 1915 1898 |

Where some of the whole tensor's principal values are negative and others positive the crystal is hyperbolic, and guides light on cones. These are the ranges over which the number of negative values stays the same, leaving out those narrower than 3 cm⁻¹:

| From (cm⁻¹) | To (cm⁻¹) | Signs |
| --- | --- | --- |
| 205 | 210 | one principal value negative |
| 267 | 273 | one principal value negative |
| 294 | 303 | one principal value negative |
| 328 | 338 | one principal value negative |
| 342 | 356 | one principal value negative |
| 359 | 366 | one principal value negative |
| 451 | 460 | one principal value negative |
| 460 | 463 | two negative |
| 463 | 472 | one principal value negative |
| 472 | 487 | one principal value negative |
| 530 | 540 | one principal value negative |
| 540 | 544 | two negative |
| 544 | 552 | one principal value negative |
| 592 | 603 | one principal value negative |
| 605 | 645 | one principal value negative |
| 651 | 666 | one principal value negative |
| 666 | 676 | two negative |
| 676 | 694 | one principal value negative |
| 694 | 697 | two negative |
| 698 | 701 | two negative |
| 702 | 727 | one principal value negative |
| 733 | 740 | one principal value negative |
| 740 | 758 | two negative |
| 763 | 778 | one principal value negative |
| 780 | 795 | one principal value negative |
| 795 | 810 | two negative |
| 813 | 842 | two negative |
| 842 | 847 | all three negative |
| 847 | 864 | two negative |
| 865 | 898 | one principal value negative |
| 899 | 915 | one principal value negative |
| 926 | 947 | one principal value negative |
| 947 | 968 | two negative |
| 968 | 1000 | one principal value negative |

A flat face binds a surface polariton near where ε rises through −1, and a small sphere resonates where it rises through −2. Taking each axis as if it were isotropic, and leaving out crossings that lie within 1 cm⁻¹ of a mode with strength along that axis:

| Axis | ε = −1 (cm⁻¹) | ε = −2 (cm⁻¹) |
| --- | --- | --- |
| x | 136, 208, 259, 299, 316, 333, 352, 359, 425, 453, 461, 473, 543, 626, 684, 708, 734, 746, 767, 781, 809, 829, 865, 937, 956 | 136, 208, 259, 299, 316, 333, 351, 358, 425, 453, 461, 473, 542, 624, 681, 706, 745, 766, 781, 808, 826, 857, 935, 952 |
| y | 298, 349, 357, 456, 464, 478, 531, 542, 597, 618, 654, 724, 738, 752, 782, 815, 872, 928, 965 | 298, 348, 456, 464, 477, 531, 542, 597, 616, 653, 722, 738, 747, 781, 814, 865, 928, 960 |
| z | 155, 271, 332, 343, 358, 435, 454, 468, 478, 531, 547, 594, 675, 701, 734, 748, 776, 793, 811, 837, 902, 939, 963 | 155, 271, 331, 343, 357, 434, 454, 467, 477, 531, 546, 594, 674, 700, 734, 748, 775, 793, 811, 826, 901, 937, 956 |

With a break of under 0.5 cm⁻¹ taken as none, the widest band in which ε is under −1 is 651.5–683.8 cm⁻¹ along x, 842.4–871.7 cm⁻¹ along y and 812.5–837.1 cm⁻¹ along z. Such a band can end within 1 cm⁻¹ of a mode, and so at a crossing that the table leaves out.

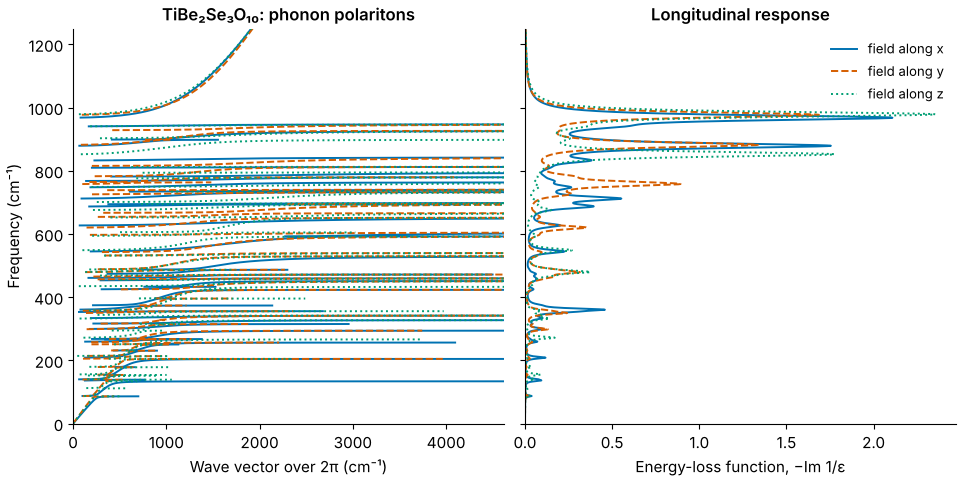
Left: the dispersion of light in polymorph S1 of TiBe2Se3O10, without damping, for a field along each Cartesian axis. No wave travels where a curve is missing. Right: the energy-loss function with the assumed widths, which peaks at the longitudinal frequencies.

The widest ranges over which it is hyperbolic without a break, on a grid with steps of 0.21 cm⁻¹, are 651–727, 926–1000 and 847–915 cm⁻¹.
